# Permittivity and Born charges: Si3SnHgSe9, polymorph S58

The nominal charges in Si3SnHgSe9 are Si +4, Sn +4, Hg +2 and Se -2.

The state of this polymorph that was run is S64.

## The electrons' response

A steady field polarises the electrons while the nuclei stay where they are. Density-functional perturbation theory gives that response, local fields included, here in r²SCAN in our DFT code, starting from a mesh of 5×5×2 k-points. The cell is the one that was relaxed for the vibrations, in r²SCAN+rVV10, and the axes are its Cartesian ones. The gap in this run is 1.61 eV.

It returned the following, as our script lays it out, with the sites numbered from 0 in the order Si1, Si2, Si3, Si4, Si5, Si6, Se1, Se2, Se3, Se4, Se5, Se6, Se7, Se8, Se9, Se10, Se11, Se12, Se13, Se14, Se15, Se16, Se17, Se18, Sn1, Sn2, Hg1, Hg2.

```
  ε∞ (high-frequency dielectric tensor):
        6.964830    -0.103391     0.288470
       -0.103391     6.723202    -0.172029
        0.288470    -0.172029     5.926513
  Born effective charges Z* (e; rows j = field, columns β = displacement):
    site 0:
          2.694275    -0.128855     0.413110
          0.026665     2.239869    -0.085063
          0.832391    -1.270368     1.725685
    site 1:
          2.705721    -1.017705     0.273938
          1.146130     2.753314    -0.591743
          0.009389     0.181583     2.173487
    site 2:
          2.777549    -1.088248    -0.207243
          1.126162     2.765347    -0.401433
          0.140004     0.190733     2.175522
    site 3:
          2.447612     0.114649     0.350306
          0.065261     2.452095    -0.521669
          1.550629     0.088116     1.719573
    site 4:
          2.799634     1.042163     0.670121
         -1.086542     2.373626    -1.031639
          0.438355    -0.896502     2.073522
    site 5:
          2.484311    -0.888543     1.198387
          1.120897     3.000667     0.177899
          1.222465    -0.472218     2.086030
    site 6:
         -2.127175    -0.352105     0.165239
         -0.526037    -1.326907     0.065090
          0.149378    -0.024251    -0.773128
    site 7:
         -1.804482     0.759780    -0.023629
          0.658926    -1.767783     0.261981
          0.105679     0.165266    -0.832491
    site 8:
         -1.208960    -0.148813    -0.338089
         -0.336286    -2.197205    -0.143592
         -0.320234    -0.118856    -0.861830
    site 9:
         -0.948886    -0.085720     0.315980
         -0.306487    -1.122031     0.428018
          0.239744     0.497616    -1.791219
    site 10:
         -1.420530    -0.034415    -0.757202
          0.106707    -0.689946    -0.335878
         -0.887628    -0.143072    -0.955690
    site 11:
         -0.831448     0.344486    -0.349234
          0.482849    -1.076786     0.236246
         -0.429248     0.574823    -1.254069
    site 12:
         -1.141122    -0.262537     0.148242
         -0.373707    -2.470145     0.265540
          0.180589     0.022084    -0.829777
    site 13:
         -2.190038    -0.209706    -0.291672
         -0.388538    -1.336611     0.172101
         -0.128362     0.206803    -0.874291
    site 14:
         -1.887127     0.657182     0.119508
          0.395990    -1.489224    -0.175265
          0.047673    -0.221872    -0.726318
    site 15:
         -2.320064    -0.562269     0.176688
         -0.137214    -1.345732     0.355027
         -0.051956     0.530548    -1.620312
    site 16:
         -2.418260    -0.261171    -0.547682
          0.415736    -1.397421     0.359270
         -0.482247     0.310752    -1.268651
    site 17:
         -1.098608     0.071535    -0.527564
          0.320314    -2.129289    -0.336379
         -0.428623    -0.099914    -0.900374
    site 18:
         -0.964315    -0.337612    -0.028993
         -0.189068    -1.310412    -0.343383
         -0.284918    -0.583332    -1.358649
    site 19:
         -1.341264     0.072745    -0.349256
         -0.120741    -0.614460     0.130889
         -0.764493     0.087321    -1.321024
    site 20:
         -0.866449     0.299585    -0.279912
          0.078635    -1.134562     0.735348
         -0.406951     0.523974    -1.528178
    site 21:
         -1.467406     0.206832    -0.387428
         -0.145163    -2.270663    -0.731159
         -0.352105    -0.478104    -1.269777
    site 22:
         -1.881249    -0.345329    -0.235810
         -0.642469    -1.074917     0.501202
         -0.317606     0.294673    -1.260502
    site 23:
         -1.687878     0.789243    -0.223791
          0.271277    -1.886785     0.707490
         -0.078603     0.608384    -1.557771
    site 24:
          3.080189     0.833372     0.536969
         -0.824364     3.179444     0.101312
         -0.076809    -0.015688     2.536065
    site 25:
          3.136964     0.766647     0.096079
         -0.891725     3.139830     0.344730
         -0.044072    -0.052717     2.634537
    site 26:
          2.641142     0.206490     0.396269
         -0.602242     2.341233     0.020611
         -0.016159     0.040702     1.947689
    site 27:
          2.837867    -0.441681    -0.313329
          0.355034     2.395454    -0.165550
          0.153718     0.053516     1.911944
  Z* charge neutrality: 0.00077283 e pre-enforcement
  ε∞ is read to err by 0.012433, Z* by 0.004046 e
```

This build chooses its own k-points for the field. Its relative estimates, times the values, put the error of ε∞ at 0.0124 and that of the charges at 0.00405 e.

The principal values of the electronic permittivity ε∞ are 5.829, 6.688 and 7.097, with a mean of 6.538. Their square roots, 2.414, 2.586 and 2.664, are the refractive indices well below the gap and above the vibrations.

## Born charges

A Born charge Z*(αβ) is the dipole along α that appears for each Å that the atom moves along β, which is also the force along β in a field along α. The charges have to sum to zero over the cell. Our DFT code's raw ones missed that by 0.00077 e, which it took off itself. The printed tensors come to the following in e, for one atom of each site:

| Site | Atoms | Mean | Principal values of the symmetric part |
| --- | --- | --- | --- |
| Si1 | 1 | 2.220 | 1.10 2.40 3.16 |
| Si2 | 1 | 2.544 | 2.07 2.74 2.82 |
| Si3 | 1 | 2.573 | 2.16 2.76 2.81 |
| Si4 | 1 | 2.206 | 1.03 2.49 3.11 |
| Si5 | 1 | 2.416 | 1.14 2.66 3.45 |
| Si6 | 1 | 2.524 | 1.04 3.02 3.51 |
| Se1 | 1 | -1.409 | -2.34 -1.14 -0.75 |
| Se2 | 1 | -1.468 | -2.50 -1.17 -0.73 |
| Se3 | 1 | -1.423 | -2.28 -1.32 -0.66 |
| Se4 | 1 | -1.287 | -2.12 -0.92 -0.82 |
| Se5 | 1 | -1.022 | -2.05 -0.78 -0.23 |
| Se6 | 1 | -1.054 | -1.88 -0.77 -0.51 |
| Se7 | 1 | -1.480 | -2.56 -1.12 -0.76 |
| Se8 | 1 | -1.467 | -2.30 -1.36 -0.74 |
| Se9 | 1 | -1.368 | -2.27 -1.15 -0.68 |
| Se10 | 1 | -1.762 | -2.48 -1.83 -0.97 |
| Se11 | 1 | -1.695 | -2.65 -1.54 -0.90 |
| Se12 | 1 | -1.376 | -2.18 -1.49 -0.46 |
| Se13 | 1 | -1.211 | -1.89 -0.95 -0.79 |
| Se14 | 1 | -1.092 | -1.89 -0.82 -0.57 |
| Se15 | 1 | -1.176 | -2.11 -0.77 -0.65 |
| Se16 | 1 | -1.669 | -2.57 -1.64 -0.80 |
| Se17 | 1 | -1.406 | -2.12 -1.56 -0.53 |
| Se18 | 1 | -1.711 | -2.67 -1.49 -0.96 |
| Sn1 | 1 | 2.932 | 2.45 3.15 3.19 |
| Sn2 | 1 | 2.970 | 2.59 3.10 3.22 |
| Hg1 | 1 | 2.310 | 1.88 2.28 2.77 |
| Hg2 | 1 | 2.382 | 1.90 2.40 2.85 |

The mean Born charges are +2.41 on Si (nominally +4), -1.39 on Se (nominally -2), +2.95 on Sn (nominally +4) and +2.35 on Hg (nominally +2). A Born charge differs from the ion's own charge because electrons shift along the bonds as their lengths change. The nominal charges are only those assumed for the formula, and needn't be the ions' own.

## The lattice's part

In a slow field the ions move too, along the modes that were calculated for the vibrations at Γ. A mode with the mass-weighted eigenvector e has the dipole p(α) = Σ Z*(αβ) e(β)/√m, summed over the atoms, and adds 4π(e²/4πε₀) p(α) p(β)/(V ω²) to the permittivity, where e²/4πε₀ = 14.400 eV Å.

For the mode that adds most, at 39 cm⁻¹ (A), |p|² is 0.02026 e²/amu, ω² is 0.00563 eV/Å²/amu and V is 761.72 Å³. So it adds 4π × 14.400 × 0.02026/(761.72 × 0.00563) = 0.854 to the trace, or 0.285 to the mean. All the real modes that carry a dipole follow.

| cm⁻¹ | Symmetry | Dipole p (e/√amu) | Δε xx | yy | zz | yz | xz | xy | Mean |
| --- | --- | --- | --- | --- | --- | --- | --- | --- | --- |
| 18.6 | A | 0.0010 0.0012 0.0042 | 0.000 | 0.000 | 0.003 | 0.001 | 0.001 | 0.000 | 0.001 |
| 19.8 | A | -0.0245 -0.0249 0.0048 | 0.099 | 0.102 | 0.004 | -0.020 | -0.019 | 0.100 | 0.068 |
| 22.2 | A | -0.0325 -0.0620 -0.0042 | 0.138 | 0.504 | 0.002 | 0.034 | 0.018 | 0.264 | 0.215 |
| 24.3 | A | -0.0151 -0.0093 0.0152 | 0.025 | 0.009 | 0.025 | -0.015 | -0.025 | 0.015 | 0.020 |
| 28.8 | A | -0.0168 0.0057 0.0089 | 0.022 | 0.002 | 0.006 | 0.004 | -0.012 | -0.007 | 0.010 |
| 29.8 | A | -0.0146 -0.0124 -0.0211 | 0.016 | 0.011 | 0.033 | 0.019 | 0.023 | 0.013 | 0.020 |
| 35.8 | A | -0.0286 -0.0557 -0.0094 | 0.041 | 0.156 | 0.004 | 0.026 | 0.014 | 0.080 | 0.067 |
| 39.1 | A | -0.0841 -0.0766 0.0856 | 0.298 | 0.247 | 0.309 | -0.276 | -0.304 | 0.272 | 0.285 |
| 39.7 | A | 0.0452 0.0299 0.0504 | 0.084 | 0.037 | 0.104 | 0.062 | 0.093 | 0.055 | 0.075 |
| 40.3 | A | -0.0180 -0.0085 0.0157 | 0.013 | 0.003 | 0.010 | -0.005 | -0.011 | 0.006 | 0.008 |
| 44.8 | A | -0.0004 -0.0962 -0.0059 | 0.000 | 0.298 | 0.001 | 0.018 | 0.000 | 0.001 | 0.100 |
| 48.0 | A | -0.0129 -0.0915 0.0674 | 0.005 | 0.234 | 0.127 | -0.173 | -0.024 | 0.033 | 0.122 |
| 50.1 | A | -0.0518 -0.0507 0.0673 | 0.069 | 0.066 | 0.117 | -0.088 | -0.090 | 0.068 | 0.084 |
| 54.6 | A | -0.0200 0.0253 -0.0180 | 0.009 | 0.014 | 0.007 | -0.010 | 0.008 | -0.011 | 0.010 |
| 57.4 | A | -0.0152 -0.0178 -0.0023 | 0.005 | 0.006 | 0.000 | 0.001 | 0.001 | 0.005 | 0.004 |
| 58.1 | A | 0.0539 -0.0017 0.0067 | 0.056 | 0.000 | 0.001 | 0.000 | 0.007 | -0.002 | 0.019 |
| 66.5 | A | 0.1308 0.1806 0.0395 | 0.249 | 0.476 | 0.023 | 0.104 | 0.075 | 0.345 | 0.249 |
| 68.5 | A | 0.0157 -0.0202 -0.0055 | 0.003 | 0.006 | 0.000 | 0.002 | -0.001 | -0.004 | 0.003 |
| 70.2 | A | -0.0182 0.0025 -0.0610 | 0.004 | 0.000 | 0.049 | -0.002 | 0.015 | -0.001 | 0.018 |
| 75.3 | A | 0.0470 -0.0147 0.0849 | 0.025 | 0.002 | 0.082 | -0.014 | 0.046 | -0.008 | 0.037 |
| 76.0 | A | -0.0472 0.0464 0.1844 | 0.025 | 0.024 | 0.380 | 0.096 | -0.097 | -0.024 | 0.143 |
| 76.9 | A | -0.0840 0.0390 -0.0513 | 0.077 | 0.017 | 0.029 | -0.022 | 0.047 | -0.036 | 0.041 |
| 79.6 | A | -0.0020 -0.0538 -0.0030 | 0.000 | 0.029 | 0.000 | 0.002 | 0.000 | 0.001 | 0.010 |
| 82.0 | A | 0.0827 -0.0884 0.0345 | 0.066 | 0.075 | 0.011 | -0.029 | 0.027 | -0.070 | 0.051 |
| 85.3 | A | 0.0028 0.0450 0.1032 | 0.000 | 0.018 | 0.094 | 0.041 | 0.003 | 0.001 | 0.037 |
| 93.2 | A | -0.0190 0.0106 -0.0445 | 0.003 | 0.001 | 0.015 | -0.004 | 0.006 | -0.001 | 0.006 |
| 94.1 | A | -0.0065 -0.0441 -0.0069 | 0.000 | 0.014 | 0.000 | 0.002 | 0.000 | 0.002 | 0.005 |
| 96.1 | A | -0.0726 0.0422 0.0331 | 0.037 | 0.012 | 0.008 | 0.010 | -0.017 | -0.021 | 0.019 |
| 103.4 | A | -0.0195 -0.1162 -0.0544 | 0.002 | 0.082 | 0.018 | 0.038 | 0.006 | 0.014 | 0.034 |
| 104.7 | A | 0.0346 -0.0248 -0.0042 | 0.007 | 0.004 | 0.000 | 0.001 | -0.001 | -0.005 | 0.004 |
| 105.3 | A | -0.0739 -0.1375 -0.0253 | 0.032 | 0.110 | 0.004 | 0.020 | 0.011 | 0.059 | 0.049 |
| 109.6 | A | 0.0511 -0.0120 0.0595 | 0.014 | 0.001 | 0.019 | -0.004 | 0.016 | -0.003 | 0.011 |
| 112.3 | A | -0.0223 -0.0215 -0.0670 | 0.003 | 0.002 | 0.023 | 0.007 | 0.008 | 0.002 | 0.009 |
| 115.9 | A | 0.0865 0.0283 -0.0767 | 0.036 | 0.004 | 0.028 | -0.010 | -0.032 | 0.012 | 0.023 |
| 120.5 | A | 0.1608 -0.0548 -0.0364 | 0.115 | 0.013 | 0.006 | 0.009 | -0.026 | -0.039 | 0.045 |
| 125.2 | A | -0.0882 0.0893 -0.1264 | 0.032 | 0.033 | 0.066 | -0.047 | 0.046 | -0.032 | 0.044 |
| 131.6 | A | 0.0921 -0.0667 0.1126 | 0.032 | 0.017 | 0.047 | -0.028 | 0.039 | -0.023 | 0.032 |
| 132.4 | A | 0.0627 0.0449 -0.0296 | 0.014 | 0.007 | 0.003 | -0.005 | -0.007 | 0.010 | 0.008 |
| 134.8 | A | 0.1332 -0.0298 -0.0437 | 0.063 | 0.003 | 0.007 | 0.005 | -0.021 | -0.014 | 0.024 |
| 136.2 | A | -0.0431 -0.0190 0.1003 | 0.006 | 0.001 | 0.035 | -0.007 | -0.015 | 0.003 | 0.014 |
| 137.9 | A | -0.0669 0.0108 -0.0653 | 0.015 | 0.000 | 0.015 | -0.002 | 0.015 | -0.002 | 0.010 |
| 139.2 | A | -0.0838 -0.1377 0.0005 | 0.023 | 0.063 | 0.000 | 0.000 | 0.000 | 0.038 | 0.029 |
| 141.5 | A | 0.0268 -0.0594 -0.0684 | 0.002 | 0.011 | 0.015 | 0.013 | -0.006 | -0.005 | 0.010 |
| 159.3 | A | -0.0680 -0.0534 -0.0136 | 0.012 | 0.007 | 0.000 | 0.002 | 0.002 | 0.009 | 0.006 |
| 163.6 | A | -0.0379 0.1451 -0.0165 | 0.003 | 0.051 | 0.001 | -0.006 | 0.002 | -0.013 | 0.018 |
| 180.1 | A | -0.1576 -0.1279 -0.0115 | 0.050 | 0.033 | 0.000 | 0.003 | 0.004 | 0.040 | 0.027 |
| 180.7 | A | 0.0328 0.0532 -0.0270 | 0.002 | 0.006 | 0.001 | -0.003 | -0.002 | 0.003 | 0.003 |
| 188.8 | A | 0.0593 0.0380 0.0465 | 0.006 | 0.003 | 0.004 | 0.003 | 0.005 | 0.004 | 0.004 |
| 190.5 | A | 0.0183 -0.0237 -0.0125 | 0.001 | 0.001 | 0.000 | 0.001 | 0.000 | -0.001 | 0.001 |
| 200.4 | A | -0.2995 0.2146 -0.0335 | 0.144 | 0.074 | 0.002 | -0.012 | 0.016 | -0.103 | 0.073 |
| 204.5 | A | 0.0561 -0.0364 -0.0141 | 0.005 | 0.002 | 0.000 | 0.001 | -0.001 | -0.003 | 0.002 |
| 213.0 | A | -0.0611 0.0157 0.0072 | 0.005 | 0.000 | 0.000 | 0.000 | -0.001 | -0.001 | 0.002 |
| 214.1 | A | -0.0507 0.0954 0.0099 | 0.004 | 0.013 | 0.000 | 0.001 | -0.001 | -0.007 | 0.006 |
| 215.6 | A | 0.0453 0.0474 -0.0128 | 0.003 | 0.003 | 0.000 | -0.001 | -0.001 | 0.003 | 0.002 |
| 218.4 | A | 0.0175 0.1180 0.0536 | 0.000 | 0.019 | 0.004 | 0.009 | 0.001 | 0.003 | 0.008 |
| 219.8 | A | -0.0363 -0.3373 0.0171 | 0.002 | 0.152 | 0.000 | -0.008 | -0.001 | 0.016 | 0.051 |
| 222.4 | A | -0.3536 0.1530 0.0110 | 0.163 | 0.031 | 0.000 | 0.002 | -0.005 | -0.071 | 0.065 |
| 228.2 | A | 0.3555 0.1297 -0.0249 | 0.157 | 0.021 | 0.001 | -0.004 | -0.011 | 0.057 | 0.059 |
| 229.2 | A | -0.0151 0.2959 -0.0264 | 0.000 | 0.108 | 0.001 | -0.010 | 0.000 | -0.005 | 0.036 |
| 231.0 | A | -0.0969 -0.0416 -0.0063 | 0.011 | 0.002 | 0.000 | 0.000 | 0.001 | 0.005 | 0.005 |
| 233.0 | A | 0.0202 -0.0106 -0.0100 | 0.000 | 0.000 | 0.000 | 0.000 | 0.000 | 0.000 | 0.000 |
| 244.8 | A | -0.0554 -0.1182 -0.2953 | 0.003 | 0.015 | 0.094 | 0.038 | 0.018 | 0.007 | 0.037 |
| 250.4 | A | -0.1240 -0.0152 -0.1656 | 0.016 | 0.000 | 0.028 | 0.003 | 0.021 | 0.002 | 0.015 |
| 339.5 | A | 0.0988 -0.1046 -0.0546 | 0.005 | 0.006 | 0.002 | 0.003 | -0.003 | -0.006 | 0.004 |
| 342.7 | A | -0.0994 0.0244 -0.0036 | 0.005 | 0.000 | 0.000 | 0.000 | 0.000 | -0.001 | 0.002 |
| 389.0 | A | 0.2305 -0.6498 0.9563 | 0.023 | 0.180 | 0.390 | -0.265 | 0.094 | -0.064 | 0.198 |
| 391.7 | A | 0.5874 -0.4812 0.3042 | 0.145 | 0.098 | 0.039 | -0.062 | 0.075 | -0.119 | 0.094 |
| 393.3 | A | -0.6741 -0.3861 -0.0670 | 0.190 | 0.062 | 0.002 | 0.011 | 0.019 | 0.109 | 0.085 |
| 401.4 | A | 0.4911 0.0547 0.1660 | 0.097 | 0.001 | 0.011 | 0.004 | 0.033 | 0.011 | 0.036 |
| 404.6 | A | -0.0619 0.4984 -0.0127 | 0.002 | 0.098 | 0.000 | -0.002 | 0.000 | -0.012 | 0.033 |
| 405.9 | A | -0.0957 -0.1524 -0.0321 | 0.004 | 0.009 | 0.000 | 0.002 | 0.001 | 0.006 | 0.004 |
| 406.5 | A | -0.4422 0.1073 -0.1777 | 0.076 | 0.005 | 0.012 | -0.007 | 0.031 | -0.019 | 0.031 |
| 408.5 | A | -0.2661 -0.0595 0.1665 | 0.027 | 0.001 | 0.011 | -0.004 | -0.017 | 0.006 | 0.013 |
| 423.8 | A | -0.1256 0.6396 0.2442 | 0.006 | 0.147 | 0.021 | 0.056 | -0.011 | -0.029 | 0.058 |
| 427.1 | A | 0.2148 -0.3177 -0.0232 | 0.016 | 0.036 | 0.000 | 0.003 | -0.002 | -0.024 | 0.017 |
| 432.3 | A | 0.6356 0.1711 0.1372 | 0.140 | 0.010 | 0.007 | 0.008 | 0.030 | 0.038 | 0.052 |
| 450.5 | A | -0.3939 -0.4726 0.0232 | 0.049 | 0.071 | 0.000 | -0.003 | -0.003 | 0.059 | 0.040 |
| 456.6 | A | -0.0953 -0.2403 -0.2943 | 0.003 | 0.018 | 0.027 | 0.022 | 0.009 | 0.007 | 0.016 |
| 464.3 | A | 0.1147 -0.0694 -0.1717 | 0.004 | 0.001 | 0.009 | 0.004 | -0.006 | -0.002 | 0.005 |
| 470.0 | A | 0.1847 0.1237 0.1798 | 0.010 | 0.004 | 0.009 | 0.007 | 0.010 | 0.007 | 0.008 |
| 472.0 | A | -0.0025 0.2929 0.2507 | 0.000 | 0.025 | 0.018 | 0.021 | 0.000 | 0.000 | 0.014 |

With ε∞, the static permittivity is:

```
10.121   0.897   0.412
 0.897  10.754  -0.603
 0.412  -0.603   8.354
```

Its principal values are 8.02, 9.80 and 11.41, with a mean of 9.74, of which the lattice gives 33%. It is the value at fixed cell shape, harmonic and at 0 K.

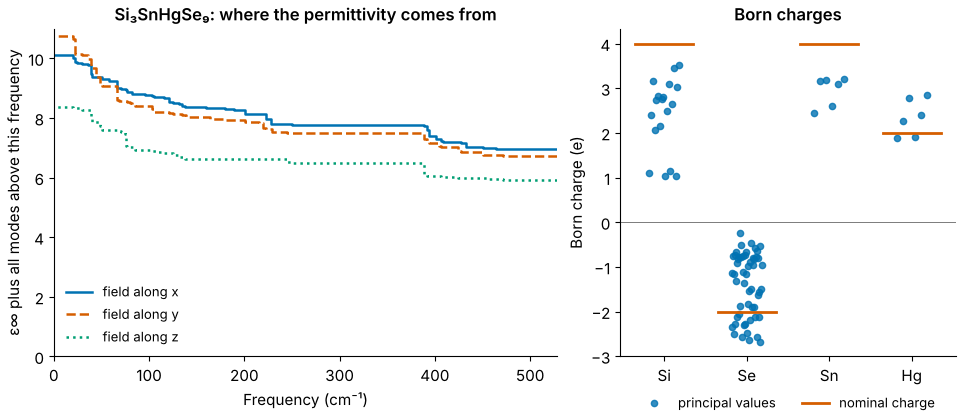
Left: the diagonal entries of the permittivity of polymorph S58 of Si3SnHgSe9, as ε∞ plus what each real polar mode adds, summed from the highest mode down, so that they reach the static values at zero frequency. Right: the three principal values of the Born charge of each site, by element.

## Longitudinal modes

A long longitudinal wave of polarisation carries its own field, which stiffens it. For a wave along the unit vector q, the dynamical matrix gains 4π(e²/4πε₀) (q·p)(q·p)′/(V q·ε∞·q) between any two polar modes. The table has the polar modes' frequencies in cm⁻¹, in order, without that field and for waves along each axis. A row needn't be one mode throughout, since the field mixes them.

| No field | q along x | q along y | q along z |
| --- | --- | --- | --- |
| 18.6 | 18.6 | 18.6 | 18.6 |
| 19.8 | 19.9 | 19.9 | 19.8 |
| 22.2 | 22.4 | 22.7 | 22.2 |
| 24.3 | 24.4 | 24.3 | 24.4 |
| 28.8 | 28.8 | 28.8 | 28.8 |
| 29.8 | 29.8 | 29.8 | 29.8 |
| 35.8 | 35.9 | 36.1 | 35.8 |
| 39.1 | 39.5 | 39.5 | 39.5 |
| 39.7 | 40.1 | 39.9 | 40.2 |
| 40.3 | 40.4 | 40.4 | 40.5 |
| 44.8 | 44.8 | 45.4 | 44.8 |
| 48.0 | 48.0 | 48.7 | 48.4 |
| 50.1 | 50.3 | 50.4 | 50.5 |
| 54.6 | 54.7 | 54.7 | 54.7 |
| 57.4 | 57.4 | 57.4 | 57.4 |
| 58.1 | 58.2 | 58.1 | 58.1 |
| 66.5 | 67.4 | 68.2 | 66.6 |
| 68.5 | 68.5 | 68.6 | 68.5 |
| 70.2 | 70.2 | 70.2 | 70.3 |
| 75.3 | 75.3 | 75.3 | 75.4 |
| 76.0 | 76.1 | 76.1 | 76.8 |
| 76.9 | 77.3 | 77.0 | 78.5 |
| 79.6 | 79.6 | 79.7 | 79.6 |
| 82.0 | 82.4 | 82.5 | 82.1 |
| 85.3 | 85.3 | 85.4 | 86.1 |
| 93.2 | 93.2 | 93.2 | 93.3 |
| 94.1 | 94.1 | 94.2 | 94.1 |
| 96.1 | 96.3 | 96.2 | 96.2 |
| 103.4 | 103.4 | 103.8 | 103.5 |
| 104.7 | 104.7 | 104.7 | 104.7 |
| 105.3 | 105.4 | 106.2 | 105.3 |
| 109.6 | 109.7 | 109.6 | 109.8 |
| 112.3 | 112.4 | 112.4 | 112.5 |
| 115.9 | 116.1 | 115.9 | 116.1 |
| 120.5 | 121.2 | 120.6 | 120.5 |
| 125.2 | 125.5 | 125.5 | 125.8 |
| 131.6 | 131.8 | 131.7 | 132.0 |
| 132.4 | 132.6 | 132.5 | 132.5 |
| 134.8 | 135.4 | 134.9 | 134.9 |
| 136.2 | 136.3 | 136.2 | 136.6 |
| 137.9 | 138.0 | 137.9 | 138.1 |
| 139.2 | 139.5 | 139.8 | 139.2 |
| 141.5 | 141.5 | 141.6 | 141.7 |
| 159.3 | 159.4 | 159.4 | 159.3 |
| 163.6 | 163.7 | 164.1 | 163.6 |
| 180.1 | 180.5 | 180.4 | 180.1 |
| 180.7 | 180.7 | 180.8 | 180.7 |
| 188.8 | 188.8 | 188.8 | 188.8 |
| 190.5 | 190.6 | 190.6 | 190.6 |
| 200.4 | 201.9 | 201.2 | 200.4 |
| 204.5 | 204.6 | 204.5 | 204.5 |
| 213.0 | 213.0 | 213.0 | 213.0 |
| 214.1 | 214.2 | 214.3 | 214.1 |
| 215.6 | 215.6 | 215.6 | 215.6 |
| 218.4 | 218.4 | 218.5 | 218.5 |
| 219.8 | 219.8 | 221.3 | 219.8 |
| 222.4 | 224.0 | 223.2 | 222.4 |
| 228.2 | 229.1 | 228.4 | 228.3 |
| 229.2 | 230.5 | 230.9 | 229.2 |
| 231.0 | 232.1 | 231.8 | 231.0 |
| 233.0 | 233.0 | 233.0 | 233.0 |
| 244.8 | 244.9 | 245.1 | 246.3 |
| 250.4 | 250.7 | 250.4 | 251.1 |
| 339.5 | 339.6 | 339.7 | 339.6 |
| 342.7 | 342.8 | 342.7 | 342.7 |
| 389.0 | 389.2 | 390.3 | 391.4 |
| 391.7 | 392.3 | 392.7 | 393.3 |
| 393.3 | 397.3 | 396.9 | 399.6 |
| 401.4 | 403.6 | 401.5 | 403.0 |
| 404.6 | 404.6 | 405.8 | 404.6 |
| 405.9 | 406.0 | 406.4 | 406.0 |
| 406.5 | 407.9 | 408.2 | 407.3 |
| 408.5 | 412.8 | 408.9 | 409.9 |
| 423.8 | 424.0 | 426.2 | 425.0 |
| 427.1 | 427.5 | 430.7 | 427.2 |
| 432.3 | 438.5 | 433.8 | 432.7 |
| 450.5 | 453.5 | 453.5 | 450.5 |
| 456.6 | 456.9 | 458.2 | 457.7 |
| 464.3 | 464.5 | 464.4 | 464.7 |
| 470.0 | 470.6 | 470.2 | 470.4 |
| 472.0 | 472.0 | 473.7 | 473.2 |

The Lyddane–Sachs–Teller relation checks the bookkeeping: the product of the squared frequencies with the field, over that without it, has to equal ε(0)/ε∞ along q. Along x the product is 1.453, and 10.121/6.965 = 1.453. Along y the product is 1.599, and 10.754/6.723 = 1.599. Along z the product is 1.410, and 8.354/5.927 = 1.410.

Over all directions the highest polar vibration reaches 475 cm⁻¹, against 472 without the field.

## Error bars

The mean of ε∞ is 6.54 ± 0.02. Worked out again, it changes by 0.012 with ε∞ raised by the program's estimate of its error.

The mean static permittivity is 9.74 ± 0.02. Worked out again, it changes by 0.011 with every frequency raised by 0.09%, as the tests moved the first frozen mode, with its noise added in quadrature; by 0.008 with the Born charges raised by the program's estimate of their error; by 0.012 with ε∞ raised by the program's estimate of its error. In quadrature those give 0.018.

The error bars are numerical, and rounded up. They leave out the functional's own error, which is usually the larger, and all effects of temperature.

```
Our DFT code, r²SCAN, ε∞ and the Born charges: 28 atoms (P1 at rest), 5×5×2 k-points, 500 eV, 15 s on one NVIDIA H100 GPU
```

## Limits

The static value is harmonic, at 0 K and fixed cell shape, and leaves out any conduction by ions or electrons. The gap in r²SCAN is 1.61 eV. Such functionals usually make gaps too narrow, which makes ε∞ too high.
